# Piezoelectricity, polarisation and second harmonics: Y2V4Cu3O16, polymorph S4

The nominal charges in Y2V4Cu3O16 are Y +3, V +5, Cu +2 and O -2.

## Strained cells

The point group 1 has no inversion centre, so a strain can polarise the crystal. The relaxed cell was strained in each of the six ways, in both senses, with the atoms held at their fractional places. Each cell gave its polarisation as a Berry phase, its stress and its forces, in r²SCAN+rVV10 with a Hubbard U of 3.47 eV on Cu in our DFT code, on a mesh of 7×6×4 k-points. Shears are engineering strains, and a positive stress is a tension. The phases are along the cell's three vectors, in cycles, and only their changes mean anything. For each cell our DFT code printed the axis, the mesh, and the electronic, ionic and total phases, and returned the stress in GPa, as xx, yy, zz, yz, xz and xy, and the forces in eV/Å:

```
strain xx +1%
b1 7×6×4 -0.28257622 102.71801708 102.43544086
b2 7×6×4 0.00574885 113.04408960 113.04983845
b3 7×6×4 0.74091821 110.16970454 110.91062275
stress 3.0303 1.2672 1.5125 0.0754 0.0639 -0.0978
O1 0.18012 -0.09974 0.01943
O2 -0.01739 0.02298 0.01961
O3 -0.08887 0.00335 0.08983
O4 0.18641 0.08511 0.12526
O5 -0.11620 -0.02167 0.03102
O6 0.04731 -0.04139 -0.01692
O7 -0.13489 0.15155 -0.01635
O8 -0.14611 -0.08473 -0.11802
O9 0.05812 -0.00553 -0.08545
O10 -0.19215 -0.08546 -0.11117
O11 0.09215 0.01930 -0.04605
O12 0.10266 0.05250 0.08056
O13 0.05935 0.05729 -0.04802
O14 -0.05448 -0.05117 0.03856
O15 -0.26797 0.16158 -0.01959
O16 0.11414 -0.12673 -0.00685
V1 0.14317 -0.18099 0.03108
V2 -0.01146 0.16370 0.02060
V3 0.02908 0.14419 0.12441
V4 0.00225 -0.18197 -0.09664
Cu1 0.03301 0.01694 0.02009
Cu2 -0.01686 -0.00312 -0.00318
Cu3 -0.00008 0.00203 -0.02264
Y1 -0.00008 0.01867 0.00562
Y2 -0.00126 -0.01673 -0.01520

strain xx -1%
b1 7×6×4 -0.27949441 102.71801708 102.43852267
b2 7×6×4 0.00989183 113.04408960 113.05398143
b3 7×6×4 0.73913015 110.16970454 110.90883469
stress -3.1790 -1.3607 -1.6158 -0.0820 -0.0688 0.1092
O1 -0.19619 0.11388 -0.02135
O2 0.02237 -0.02599 -0.02209
O3 0.08840 -0.00528 -0.09334
O4 -0.20012 -0.09142 -0.13752
O5 0.11800 0.02267 -0.03537
O6 -0.05104 0.04644 0.01794
O7 0.14318 -0.16385 0.01879
O8 0.15228 0.08891 0.12924
O9 -0.05686 0.00737 0.09039
O10 0.20599 0.09224 0.12244
O11 -0.09060 -0.01887 0.04992
O12 -0.10861 -0.05759 -0.09039
O13 -0.05766 -0.06150 0.04963
O14 0.05322 0.05410 -0.03966
O15 0.28804 -0.17701 0.02436
O16 -0.12306 0.13712 0.00187
V1 -0.15710 0.19743 -0.03483
V2 0.01926 -0.17771 -0.02055
V3 -0.03396 -0.15676 -0.13328
V4 0.00079 0.19702 0.10515
Cu1 -0.03163 -0.01877 -0.02251
Cu2 0.01756 0.00296 0.00300
Cu3 -0.00216 -0.00343 0.02734
Y1 -0.00149 -0.01840 -0.00474
Y2 0.00139 0.01643 0.01557

strain yy +1%
b1 7×6×4 -0.28285750 102.71801708 102.43515958
b2 7×6×4 0.00805913 113.04408960 113.05214873
b3 7×6×4 0.74029439 110.16970454 110.90999893
stress 1.2688 2.8949 1.2182 -0.1545 -0.0220 0.0092
O1 0.08418 -0.04568 -0.01078
O2 0.11455 0.18235 -0.10883
O3 -0.00398 0.04431 0.04835
O4 0.04674 0.05199 0.05521
O5 -0.02111 0.04349 0.08418
O6 -0.06196 -0.25499 0.10089
O7 -0.08722 0.12565 -0.02096
O8 -0.05525 -0.09060 -0.07353
O9 -0.00317 -0.04334 -0.04333
O10 -0.03832 -0.05238 -0.05175
O11 0.00161 -0.04540 -0.07003
O12 0.04204 0.04860 0.08216
O13 0.10411 0.14354 -0.07072
O14 -0.10936 -0.16540 0.07200
O15 -0.10590 0.11832 0.02314
O16 0.08813 -0.11082 0.00902
V1 0.14900 0.13630 -0.13759
V2 -0.14666 -0.14232 0.12191
V3 -0.17319 -0.04124 0.06168
V4 0.19094 0.04038 -0.07756
Cu1 0.03765 -0.00684 0.01871
Cu2 -0.00748 0.01631 0.00816
Cu3 -0.03016 0.04712 -0.01883
Y1 0.00647 -0.01500 0.01548
Y2 -0.02165 0.01563 -0.01700

strain yy -1%
b1 7×6×4 -0.27935099 102.71801708 102.43866609
b2 7×6×4 0.00758985 113.04408960 113.05167945
b3 7×6×4 0.73970433 110.16970454 110.90940887
stress -1.3591 -3.0905 -1.2927 0.1864 0.0281 -0.0105
O1 -0.08972 0.04485 0.00727
O2 -0.12915 -0.19793 0.12248
O3 0.00422 -0.04632 -0.05059
O4 -0.04613 -0.05174 -0.05720
O5 0.02098 -0.04499 -0.09134
O6 0.07209 0.27151 -0.11427
O7 0.09793 -0.13048 0.02654
O8 0.06004 0.09365 0.08083
O9 0.00250 0.04536 0.04776
O10 0.03625 0.05163 0.05308
O11 -0.00194 0.04704 0.07575
O12 -0.04395 -0.04880 -0.08981
O13 -0.11673 -0.14601 0.08016
O14 0.12265 0.16972 -0.08123
O15 0.11505 -0.12380 -0.02044
O16 -0.09809 0.11609 -0.01528
V1 -0.16195 -0.15335 0.14754
V2 0.15847 0.15979 -0.13352
V3 0.18848 0.04583 -0.06740
V4 -0.20656 -0.04663 0.08472
Cu1 -0.03918 0.01314 -0.01916
Cu2 0.00716 -0.01615 -0.00829
Cu3 0.03050 -0.05214 0.02091
Y1 -0.00934 0.01885 -0.01723
Y2 0.02643 -0.01913 0.01871

strain zz +1%
b1 7×6×4 -0.27648007 102.71801708 102.44153701
b2 7×6×4 0.00964733 113.04408960 113.05373693
b3 7×6×4 0.73894312 110.16970454 110.90864766
stress 1.5080 1.2211 3.4918 0.2448 0.0461 0.0956
O1 0.03190 -0.02396 -0.03069
O2 -0.04800 0.05593 0.00178
O3 -0.12725 0.04127 0.21556
O4 0.08951 0.02313 0.07324
O5 -0.15964 0.07004 0.33053
O6 0.03517 -0.07540 -0.00926
O7 -0.02619 0.04086 -0.04970
O8 -0.09153 -0.09598 -0.07850
O9 0.11941 -0.02782 -0.20548
O10 -0.07165 -0.02186 -0.03665
O11 0.11558 -0.04592 -0.25677
O12 0.09120 0.04780 0.11660
O13 0.02054 0.09033 -0.05141
O14 -0.01869 -0.09674 0.04660
O15 -0.05216 0.04751 0.03074
O16 -0.00983 -0.04000 -0.05328
V1 -0.18445 -0.01552 0.09770
V2 0.26301 0.05624 -0.01613
V3 0.13086 -0.15611 -0.28708
V4 -0.16248 0.09786 0.19436
Cu1 0.01168 0.01293 -0.04980
Cu2 0.00961 0.01039 0.00509
Cu3 0.03128 0.00041 0.03061
Y1 -0.02124 -0.01197 -0.00357
Y2 0.02334 0.01651 -0.01447

strain zz -1%
b1 7×6×4 -0.28549903 102.71801708 102.43251805
b2 7×6×4 0.00607234 113.04408960 113.05016194
b3 7×6×4 0.74109456 110.16970454 110.91079909
stress -1.6209 -1.2897 -3.7350 -0.2868 -0.0499 -0.1033
O1 -0.03284 0.02823 0.03734
O2 0.05118 -0.06331 -0.00150
O3 0.14357 -0.04373 -0.23281
O4 -0.09627 -0.02695 -0.07500
O5 0.17688 -0.07958 -0.36283
O6 -0.03506 0.08429 0.00772
O7 0.02654 -0.04235 0.05338
O8 0.09567 0.10351 0.07416
O9 -0.13651 0.02928 0.22630
O10 0.07697 0.02595 0.03625
O11 -0.13383 0.04949 0.28356
O12 -0.10342 -0.05773 -0.11632
O13 -0.02293 -0.09714 0.05513
O14 0.01990 0.10225 -0.04909
O15 0.05367 -0.05055 -0.03516
O16 0.01430 0.04163 0.05978
V1 0.20247 0.01669 -0.11450
V2 -0.28477 -0.05935 0.02711
V3 -0.14434 0.16950 0.31894
V4 0.17882 -0.10455 -0.22143
Cu1 -0.00854 -0.01322 0.05297
Cu2 -0.01114 -0.01078 -0.00422
Cu3 -0.02924 0.00302 -0.03776
Y1 0.02056 0.01375 0.00205
Y2 -0.02163 -0.01838 0.01590

strain yz +2%
b1 7×6×4 -0.27649884 102.71801708 102.44151824
b2 7×6×4 0.01089295 113.04408960 113.05498255
b3 7×6×4 0.74132972 110.16970454 110.91103426
stress 0.1237 -0.3902 0.4913 1.7968 0.1776 0.0302
O1 -0.04564 -0.01016 -0.01784
O2 -0.05482 -0.19698 0.08702
O3 -0.05708 0.03966 0.03812
O4 0.05479 0.05881 0.02365
O5 -0.13392 0.08117 0.09740
O6 0.07664 0.17211 -0.11094
O7 0.06491 -0.00163 0.02569
O8 -0.13790 -0.14336 -0.17388
O9 0.07089 -0.03690 -0.02550
O10 -0.07049 -0.05408 -0.03855
O11 0.09700 -0.03840 -0.02800
O12 0.07983 0.11872 0.07995
O13 -0.12669 -0.17608 0.13658
O14 0.11834 0.18458 -0.13311
O15 0.04287 0.04261 0.05878
O16 -0.04685 0.01440 -0.00025
V1 -0.32827 -0.24858 0.00273
V2 0.36055 0.29454 0.11718
V3 0.32028 0.18292 -0.31689
V4 -0.28033 -0.24681 0.19495
Cu1 0.00416 0.01864 -0.03113
Cu2 -0.00338 0.00702 0.02711
Cu3 -0.00329 -0.06438 -0.03640
Y1 -0.04357 0.05259 0.03882
Y2 0.04197 -0.05045 -0.01551

strain yz -2%
b1 7×6×4 -0.28562271 102.71801708 102.43239437
b2 7×6×4 0.00484765 113.04408960 113.04893725
b3 7×6×4 0.73870141 110.16970454 110.90840594
stress -0.1911 0.2907 -0.5707 -1.7867 -0.1791 -0.0474
O1 0.04428 0.01078 0.02198
O2 0.04816 0.18269 -0.08191
O3 0.06052 -0.03543 -0.03834
O4 -0.05785 -0.05622 -0.02723
O5 0.14014 -0.08116 -0.10956
O6 -0.06812 -0.15500 0.10339
O7 -0.06327 0.00000 -0.02605
O8 0.15255 0.14895 0.19299
O9 -0.07520 0.03167 0.02668
O10 0.07259 0.05342 0.04080
O11 -0.10151 0.03657 0.03105
O12 -0.09137 -0.12600 -0.09438
O13 0.11509 0.15842 -0.12547
O14 -0.10728 -0.16888 0.12500
O15 -0.03767 -0.04773 -0.06239
O16 0.04481 -0.01210 -0.00057
V1 0.33057 0.24042 0.00896
V2 -0.36846 -0.28599 -0.13304
V3 -0.31534 -0.17003 0.31470
V4 0.27402 0.23459 -0.18611
Cu1 -0.00460 -0.02002 0.03111
Cu2 0.00215 -0.00691 -0.02839
Cu3 0.00202 0.07116 0.03922
Y1 0.05171 -0.05500 -0.03555
Y2 -0.04795 0.05178 0.01308

strain xz +2%
b1 7×6×4 -0.27784270 102.71801708 102.44017438
b2 7×6×4 0.00894359 113.04408960 113.05303319
b3 7×6×4 0.74242182 110.16970454 110.91212635
stress 0.0461 -0.0891 0.0025 0.1702 2.4188 -0.0186
O1 0.04860 -0.07100 0.00294
O2 0.04175 -0.09221 -0.05322
O3 0.11359 -0.07078 -0.26766
O4 0.19120 0.12523 0.17215
O5 0.03848 -0.11899 -0.23276
O6 -0.03402 0.11000 0.05113
O7 -0.03214 0.10875 0.03923
O8 -0.19596 -0.15151 -0.16696
O9 -0.08931 0.08219 0.22971
O10 -0.19025 -0.12722 -0.15935
O11 -0.01895 0.12091 0.21271
O12 0.14923 0.09405 0.15442
O13 -0.06770 -0.18775 0.04676
O14 0.06104 0.17438 -0.02546
O15 -0.07729 0.09248 -0.02273
O16 0.00939 -0.07802 -0.12455
V1 0.07379 -0.40895 -0.35705
V2 0.03965 0.43294 0.55689
V3 0.25592 0.46515 0.31124
V4 -0.21778 -0.44633 -0.35235
Cu1 0.01111 0.02877 -0.01772
Cu2 0.00814 -0.00402 0.00378
Cu3 -0.09373 -0.07086 -0.00863
Y1 -0.01281 0.12187 0.02652
Y2 -0.01198 -0.12910 -0.01903

strain xz -2%
b1 7×6×4 -0.28429407 102.71801708 102.43372301
b2 7×6×4 0.00666743 113.04408960 113.05075703
b3 7×6×4 0.73764857 110.16970454 110.90735311
stress -0.2186 0.0103 -0.1902 -0.1865 -2.4264 -0.0041
O1 -0.04886 0.07392 0.00285
O2 -0.03001 0.08152 0.04477
O3 -0.10080 0.06241 0.24292
O4 -0.21817 -0.13969 -0.18841
O5 -0.02926 0.11970 0.22405
O6 0.02444 -0.09644 -0.04533
O7 0.02606 -0.11187 -0.04367
O8 0.21688 0.16761 0.18575
O9 0.07858 -0.07499 -0.20630
O10 0.21360 0.14148 0.17389
O11 0.00610 -0.12194 -0.20194
O12 -0.16704 -0.10698 -0.17421
O13 0.07242 0.17481 -0.04826
O14 -0.06532 -0.16233 0.02832
O15 0.07979 -0.09596 0.01716
O16 -0.00680 0.08065 0.13248
V1 -0.05420 0.41454 0.35282
V2 -0.07063 -0.44283 -0.55865
V3 -0.27801 -0.46397 -0.32242
V4 0.24800 0.44744 0.36312
Cu1 -0.01317 -0.02929 0.01523
Cu2 -0.00854 0.00354 -0.00135
Cu3 0.10073 0.07158 0.01306
Y1 0.00686 -0.12345 -0.02476
Y2 0.01734 0.13052 0.01890

strain xy +2%
b1 7×6×4 -0.28393481 102.71801708 102.43408227
b2 7×6×4 0.00826170 113.04408960 113.05235130
b3 7×6×4 0.74077967 110.16970454 110.91048420
stress -0.2943 -0.0537 0.1586 0.0333 -0.0166 2.0745
O1 -0.20715 0.16304 -0.03275
O2 -0.01111 0.17178 -0.03314
O3 -0.02614 0.04211 0.00648
O4 0.11126 0.02134 0.11042
O5 -0.04102 -0.03121 -0.07748
O6 -0.03432 -0.10162 0.06796
O7 0.24315 -0.24362 0.09341
O8 -0.12021 -0.07902 -0.12527
O9 0.01208 -0.03994 0.00207
O10 -0.13320 -0.00801 -0.11898
O11 0.03498 -0.00456 0.01966
O12 0.06975 0.01785 0.08592
O13 0.05066 0.16824 -0.09456
O14 -0.04310 -0.18240 0.07401
O15 0.31995 -0.26841 0.03206
O16 -0.22273 0.23771 -0.08592
V1 -0.39276 0.37447 -0.27889
V2 0.37684 -0.32364 0.28110
V3 0.30975 -0.42809 0.33072
V4 -0.36058 0.46144 -0.24043
Cu1 -0.00500 0.05444 -0.07851
Cu2 0.00879 -0.01222 -0.02223
Cu3 0.05002 0.03981 0.07973
Y1 0.02005 -0.05991 -0.08553
Y2 -0.00999 0.03041 0.09014

strain xy -2%
b1 7×6×4 -0.27814944 102.71801708 102.43986764
b2 7×6×4 0.00736409 113.04408960 113.05145369
b3 7×6×4 0.73929909 110.16970454 110.90900363
stress 0.1204 -0.0928 -0.2393 -0.0445 -0.0012 -2.0414
O1 0.17867 -0.14675 0.02623
O2 0.00334 -0.17786 0.03917
O3 0.02468 -0.04764 -0.00908
O4 -0.11606 -0.02155 -0.11575
O5 0.04664 0.02937 0.06998
O6 0.04076 0.11649 -0.07511
O7 -0.21429 0.21697 -0.08277
O8 0.13064 0.08733 0.13959
O9 -0.01005 0.04599 0.00227
O10 0.13674 0.00724 0.12321
O11 -0.03514 0.01046 -0.01485
O12 -0.07626 -0.01975 -0.09949
O13 -0.06308 -0.18179 0.10400
O14 0.05462 0.19526 -0.08146
O15 -0.28558 0.24674 -0.02599
O16 0.19419 -0.21118 0.07453
V1 0.36433 -0.35892 0.28385
V2 -0.35022 0.30658 -0.28901
V3 -0.27996 0.41069 -0.33628
V4 0.32915 -0.44382 0.24801
Cu1 -0.00084 -0.06539 0.07726
Cu2 -0.00891 0.01116 0.02237
Cu3 -0.05301 -0.04030 -0.07745
Y1 -0.01328 0.05646 0.07979
Y2 0.00292 -0.02581 -0.08303
```

A change of one cycle is a polarisation of one electron's charge times that vector over the volume. For the strain zz the phases change by 0.00902, 0.00357, -0.00215 over 2%. Multiplying by the unstrained vectors, dividing by 290.28 Å³ and by the strain, and taking 1 e/Å² as 16.022 C/m² gives 0.113, 0.074, -0.056 C/m² along x, y and z. Here and below a 3×6 matrix has the polarisation along x, y and z as rows and the strains xx, yy, zz, yz, xz and xy as columns. With the atoms held, and averaged over the symmetry, the piezoelectric tensor e in C/m² is:

```
-0.023  -0.055   0.113   0.038   0.027  -0.047
-0.081   0.004   0.074   0.041   0.003   0.002
 0.047   0.015  -0.056   0.034   0.062   0.019
```

Real atoms don't stay put. The strain's forces on them, Λ, shift them by Φ⁻¹Λ, where Φ is the force constants, and the Born charges turn those shifts into a polarisation. The shifts, in Å for a strain of 1, are the following for one atom of each site, along x, y and z:

| Site | xx | yy | zz | yz | xz | xy |
| --- | --- | --- | --- | --- | --- | --- |
| O1 | 0.73 0.57 -0.22 | 0.10 0.21 -0.04 | 0.90 0.83 -0.39 | 0.12 -0.73 0.20 | -0.67 -0.05 0.21 | 0.06 0.14 -0.07 |
| O2 | 0.22 0.41 0.75 | 0.33 0.30 -0.41 | -0.11 0.82 0.45 | 0.42 -0.84 0.23 | 0.07 0.22 -0.12 | -0.15 0.38 0.24 |
| O3 | -0.88 0.43 0.32 | -0.50 0.82 0.27 | -0.26 0.47 1.05 | 0.01 -0.03 0.10 | -0.23 0.48 0.11 | 0.09 -0.07 0.08 |
| O4 | 1.00 0.13 -0.26 | 0.33 0.55 0.10 | 0.03 0.61 -0.01 | -0.02 0.06 0.36 | -0.28 0.16 0.15 | 0.04 0.05 0.19 |
| O5 | -1.83 -1.88 1.06 | -0.87 0.07 0.48 | -1.13 -2.28 1.24 | -0.56 1.56 -0.61 | 0.16 -0.87 -0.34 | -0.47 -1.01 0.02 |
| O6 | -0.41 -0.33 -0.96 | -0.38 -0.78 -0.10 | -0.28 -0.78 -0.80 | -0.28 0.64 -0.48 | -0.06 -0.10 0.53 | -0.35 0.13 0.20 |
| O7 | 1.01 0.86 -0.28 | 0.95 0.94 -0.50 | 0.25 1.02 -0.58 | 0.40 -0.30 -0.13 | -0.24 0.41 0.03 | 0.15 0.02 0.33 |
| O8 | -0.97 0.52 0.05 | 0.25 -1.40 -0.15 | 0.99 -0.09 -0.06 | 0.73 -0.69 -0.35 | -1.37 0.83 0.93 | -0.06 -0.03 0.18 |
| O9 | -0.21 -0.06 0.05 | -0.44 -0.38 -0.06 | -0.22 -0.12 -0.28 | -0.32 0.43 -0.01 | 0.47 -0.51 0.14 | 0.17 -0.30 -0.18 |
| O10 | -0.72 -0.23 -0.05 | -0.03 -0.37 -0.34 | -0.11 -0.50 -0.53 | 0.11 -0.01 -0.37 | 0.18 -0.33 -0.60 | -0.11 -0.27 -0.39 |
| O11 | 0.95 0.26 -0.88 | 0.55 -1.00 -0.24 | 0.36 0.54 -0.88 | 0.64 -1.44 0.52 | -0.23 1.03 -0.04 | -0.09 0.65 -0.07 |
| O12 | 0.89 -0.74 -0.13 | -0.27 0.01 0.16 | 0.15 -0.42 0.17 | -0.82 0.74 0.22 | 1.83 -0.74 -0.23 | 0.64 0.08 -0.19 |
| O13 | -0.05 0.06 0.80 | 0.27 0.51 0.83 | -0.24 0.17 0.57 | -0.05 0.31 0.03 | 0.24 -0.24 0.00 | -0.04 0.04 0.27 |
| O14 | -0.44 0.07 -0.21 | -0.68 -0.14 -0.20 | -0.20 0.11 -0.15 | -0.07 -0.16 -0.15 | -0.27 0.10 -0.21 | -0.01 -0.36 -0.28 |
| O15 | -1.53 0.85 1.14 | -0.48 1.57 1.01 | -1.05 0.55 1.35 | -0.63 0.91 0.43 | 1.33 -0.18 -0.39 | 0.80 -0.32 -0.52 |
| O16 | -0.16 -0.55 -0.10 | -0.36 -0.63 0.21 | -0.20 -0.79 -0.73 | -0.16 0.48 0.13 | 0.42 -0.25 -0.48 | -0.05 0.07 -0.15 |
| V1 | -0.32 0.05 0.19 | -0.27 0.46 -0.08 | -0.92 -0.01 0.41 | -0.82 0.45 -0.01 | 0.86 -0.89 -0.23 | 0.03 0.25 -0.44 |
| V2 | -0.36 0.49 0.24 | -0.64 -0.26 0.21 | 0.75 0.61 0.36 | 0.54 -0.36 0.21 | -0.29 0.82 0.74 | 0.44 -0.27 0.41 |
| V3 | -0.52 -0.03 0.79 | -0.63 -0.10 0.57 | -0.07 -0.76 -0.15 | 0.21 0.57 -0.40 | 0.45 -0.02 -0.13 | 0.13 -0.69 0.21 |
| V4 | 0.62 -0.48 -0.72 | 0.67 -0.03 -0.40 | -0.34 0.61 0.00 | -0.07 -0.54 0.36 | -0.59 -0.05 -0.28 | -0.32 0.45 -0.18 |
| Cu1 | 2.59 -0.62 -1.14 | 2.21 -0.66 -0.79 | 2.00 -0.73 -1.08 | 0.56 -0.04 -0.25 | -0.48 0.18 0.38 | -0.70 1.00 0.29 |
| Cu2 | -0.23 -0.66 -0.16 | 0.07 -0.40 -0.03 | -0.14 -0.43 -0.18 | 0.11 -0.21 0.07 | -0.23 0.32 -0.16 | -0.40 0.14 -0.07 |
| Cu3 | 0.93 1.00 -0.33 | 0.36 0.64 -0.46 | 0.22 0.56 0.32 | -0.01 -0.89 -0.20 | -1.16 -0.22 0.00 | 0.26 0.25 0.12 |
| Y1 | -0.22 -0.10 0.08 | -0.25 -0.05 0.15 | -0.11 0.29 0.26 | 0.10 -0.06 0.06 | -0.13 0.06 -0.06 | -0.13 -0.21 0.05 |
| Y2 | -0.12 -0.04 -0.04 | -0.31 0.11 -0.18 | -0.27 -0.28 -0.36 | -0.13 0.14 0.04 | 0.19 -0.17 0.06 | 0.07 -0.12 -0.06 |

They add this to e, in C/m²:

```
 0.510   0.297   0.252   0.102  -0.344  -0.191
-0.083  -0.018  -0.085  -0.200   0.027   0.138
-0.144  -0.208  -0.099   0.014   0.070   0.037
```

So the whole tensor is:

```
 0.486   0.242   0.365   0.140  -0.317  -0.238
-0.164  -0.014  -0.010  -0.159   0.030   0.140
-0.098  -0.193  -0.155   0.048   0.133   0.056
```

Its largest entry has a size of 0.49 ± 0.01 C/m². Worked out again, it changes by 0.006 with every frequency raised by 0.40%, as the tests moved the first frozen mode, with its noise added in quadrature.

The same shifts lower the elastic constants by ΛᵀΦ⁻¹Λ/V, from a mean of 323.7 GPa for C₁₁, C₂₂ and C₃₃ with the atoms held to 211.3. At zero field, in GPa, they are:

```
198.7   77.6  103.7    2.9  -14.7    5.0
 77.6  195.0   95.8   -2.1    6.3    0.9
103.7   95.8  240.1    6.2   20.6   -3.7
  2.9   -2.1    6.2   48.6    1.5    6.1
-14.7    6.3   20.6    1.5   60.4   -1.9
  5.0    0.9   -3.7    6.1   -1.9   46.2
```

The response to a stress is d = e C⁻¹, in pC/N:

```
 1.43   0.41   1.03   3.59  -5.57  -5.94
-1.17   0.04   0.58  -3.75   0.22   3.71
 0.36  -0.88  -0.68   0.79   2.62   1.15
```

Over all directions, the largest longitudinal coefficient, the charge on two faces for a force across them, is 6.4 ± 0.2 pC/N, along (0.73, -0.54, -0.41). Worked out again, it changes by 0.13 with every frequency raised by 0.40%, as the tests moved the first frozen mode, with its noise added in quadrature. The strained cells' mesh, cutoff and step weren't tested, and aren't in these error bars. In Kelvin's form, which doubles the shear constants, the lowest eigenvalue of the elastic constants is 78.3 GPa.

The log of the vibrations tells of the spins and the U.

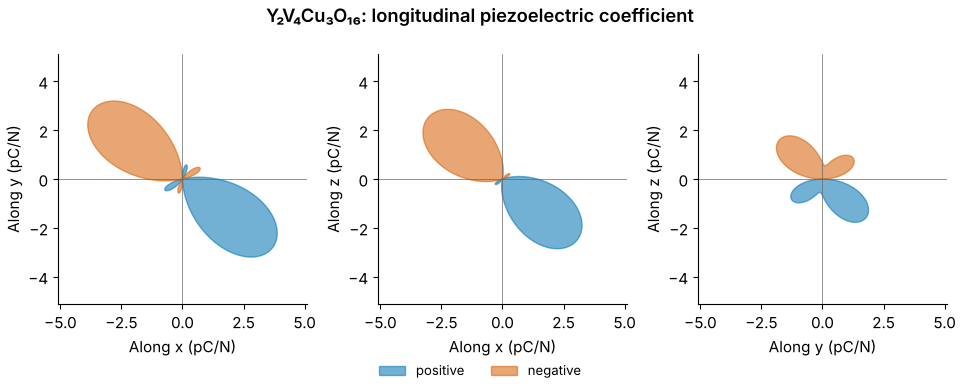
The longitudinal piezoelectric coefficient of polymorph S4 of Y2V4Cu3O16 in the three Cartesian planes. The distance from the centre is its size along that direction, and the colour its sign. A plane that looks empty has almost none.

## Polarisation

The point group 1 is polar. No atom is more than 0.40 Å from a centrosymmetric arrangement in the same cell. The Born charges times the shifts from it, over the volume, give a polarisation of about 13.4 µC/cm², along (0.91, 0.26, -0.34). That is a linear estimate, with no Berry phase along the path and no barrier, so it doesn't show that a field could reverse it.

## Second harmonics

The second-harmonic coefficients weren't calculated in these runs, since third-order perturbation theory was used only without spin.

The error bars are numerical, and rounded up. They leave out the functional's own error, which is usually the larger, and all effects of temperature.

These are this log's own runs. The modes and the unstrained crystal's tensors are from those of the earlier logs, whose wall times name their builds.

```
Our DFT code, r²SCAN+rVV10+U with spin, the stress and forces of a strained cell: 25 atoms (P1 at rest), 7×6×4 k-points, 500 eV, 42 s (median of 12 runs) on one NVIDIA H100 GPU
```

## Limits

All values are at 0 K, for a single domain.
